# The electronic structure of Na13Li5Cu4Ag2Cl24, state by state (part 2 of 2)

The nominal charges in Na13Li5Cu4Ag2Cl24 are Na +1, Li +1, Cu +1, Ag +1 and Cl -1. A search with a learned interatomic potential found its low states, of which a few were chosen to stand for the rest. The states were relaxed in DFT (VASP 6.6.1, r²SCAN+rVV10, PAW, a cutoff of 600 eV, no spin-orbit coupling and no U), keeping their symmetry. They were picked by the potential's energies, as the lowest states of the close polymorphs and of some unlike ones, with samples of the orderings, so some low states are left out. The relaxations used a coarser k-mesh than the final energies and bands. A structure is given by its space group, its conventional cell in Å and degrees, and one atom of each site, with its Wyckoff position and fractional coordinates. Wave vectors and meshes refer to the primitive cell that was calculated, which isn't always the one printed. An atom's neighbours are those within 1.2 times the distance of its nearest, with each distance scaled by the two atoms' covalent radii, and any within the sum of those radii.

F3-1891, an ordering of polymorph F3, has 48 atoms in the cell that was calculated.
Relaxed:
P1; a 9.393, b 10.037, c 10.132, α 82.1, β 89.4, γ 89.3
Na 0.162 0.304 0.949
Na 0.154 0.044 0.699
Na 0.814 0.080 0.922
Na 0.823 0.466 0.785
Na 0.485 0.124 0.118
Na 0.490 0.514 0.991
Na 0.492 0.257 0.738
Na 0.491 0.998 0.496
Na 0.501 0.372 0.366
Na 0.142 0.180 0.331
Na 0.151 0.922 0.079
Na 0.814 0.713 0.030
Na 0.160 0.563 0.207
Li 0.825 0.583 0.416
Li 0.816 0.835 0.670
Li 0.147 0.414 0.585
Li 0.478 0.647 0.623
Li 0.151 0.673 0.823
Cu 0.816 0.195 0.588
Cu 0.526 0.754 0.266
Cu 0.820 0.951 0.327
Cu 0.456 0.874 0.888
Ag 0.832 0.338 0.174
Ag 0.155 0.800 0.456
Cl 0.609 0.889 0.077
Cl 0.652 0.297 0.950
Cl 0.648 0.677 0.811
Cl 0.656 0.034 0.708
Cl 0.684 0.398 0.566
Cl 0.664 0.778 0.467
Cl 0.670 0.138 0.317
Cl 0.668 0.544 0.210
Cl 0.360 0.614 0.395
Cl 0.311 0.965 0.293
Cl 0.325 0.343 0.161
Cl 0.303 0.713 0.013
Cl 0.325 0.084 0.905
Cl 0.319 0.477 0.761
Cl 0.330 0.835 0.675
Cl 0.318 0.222 0.534
Cl 0.995 0.260 0.740
Cl 0.993 0.640 0.619
Cl 0.960 0.025 0.505
Cl 0.004 0.408 0.382
Cl 0.957 0.781 0.252
Cl 0.990 0.138 0.114
Cl 0.997 0.516 0.987
Cl 0.982 0.874 0.860
Na has 6 Cl at 2.64–3.00 Å; Li has 5 or 6 Cl at 2.44–2.73 Å; Cu has 4 or 5 Cl at 2.32–2.84 Å (uncounted ones from 2.94); Ag has 6 Cl at 2.62–2.98 Å.
By those neighbours, the Na polyhedra share corners and edges with one another and form a three-dimensional network; the Li polyhedra share corners and edges with one another and form chains; the Cu polyhedra share corners with one another and form isolated groups; no two Ag share an anion. All the bonds between cations and anions together form a three-dimensional network.
Volume 19.71 Å³/atom. Energy +15.3 meV/atom above DFT's lowest, where the learned potential had +13.2 above its own lowest of these.
On the final k-mesh, 3×3×3, the largest force is 0.030 eV/Å.
The gap is 2.10 eV, and the smallest direct one 2.11 eV.
The valence top lies at k = (0.000, -0.333, 0.333) in the calculated cell's axes, and is 89% Cu d and 9% Cl p. Its inverse masses along x, y and z are 0.17, 0.01 and 0.03 per electron mass.
The conduction bottom lies at k = (0.000, 0.000, 0.000) in the calculated cell's axes, and is 32% Cl s, 27% Cu s, 16% Ag s, 11% Na s and 7% Cl p. Its inverse masses along x, y and z are 2.32, 2.21 and 2.10 per electron mass.
The relaxation and the bands in r²SCAN+rVV10 took 36.72 CPU core-hours.
In our DFT code, on that code's own k-mesh, r²SCAN without rVV10 gives a gap of 2.16 eV and the hybrid with 34.8% exact exchange 5.63 eV. That share is 1/ε∞, with ε∞ = 2.88 from r²SCAN's linear response for F1-1, since this one's own ε∞ wasn't calculated. Adding the shift gives 5.58 eV.

F3-298, an ordering of polymorph F3, has 48 atoms in the cell that was calculated.
Its relaxation, from the learned potential's structure, with the volume in Å³/atom, the pressure in GPa, the largest force in eV/Å and the energy in meV/atom above the last step's:
20.254 -0.44 0.181 +1.12
19.851 +0.11 0.177 +0.72
19.946 +0.09 0.018 0.00
Relaxed:
P1; a 9.372, b 10.082, c 10.241, α 98.3, β 90.2, γ 90.5
Na 0.814 0.536 0.786
Na 0.818 0.410 0.413
Na 0.155 0.716 0.949
Na 0.819 0.788 0.540
Na 0.490 0.492 0.997
Na 0.487 0.366 0.617
Na 0.151 0.457 0.211
Na 0.146 0.332 0.824
Na 0.815 0.286 0.039
Na 0.814 0.034 0.282
Na 0.490 0.619 0.366
Na 0.494 0.871 0.122
Na 0.160 0.841 0.332
Li 0.819 0.155 0.668
Li 0.824 0.924 0.908
Li 0.495 0.115 0.877
Li 0.491 0.764 0.738
Li 0.152 0.089 0.068
Cu 0.829 0.696 0.112
Cu 0.458 0.246 0.227
Cu 0.497 0.023 0.538
Cu 0.165 0.548 0.573
Ag 0.155 0.935 0.697
Ag 0.159 0.199 0.457
Cl 0.660 0.066 0.061
Cl 0.660 0.960 0.719
Cl 0.698 0.783 0.290
Cl 0.645 0.706 0.939
Cl 0.645 0.584 0.582
Cl 0.623 0.409 0.213
Cl 0.648 0.318 0.828
Cl 0.649 0.173 0.471
Cl 0.320 0.409 0.414
Cl 0.310 0.285 0.026
Cl 0.324 0.162 0.673
Cl 0.328 0.063 0.261
Cl 0.333 0.920 0.904
Cl 0.368 0.829 0.524
Cl 0.319 0.664 0.158
Cl 0.301 0.555 0.757
Cl 0.968 0.760 0.763
Cl 0.024 0.620 0.418
Cl 0.964 0.520 0.018
Cl 0.970 0.358 0.626
Cl 0.989 0.243 0.241
Cl 0.983 0.120 0.872
Cl 0.983 0.001 0.500
Cl 0.997 0.886 0.113
Na has 6 Cl at 2.64–3.16 Å; Li has 6 Cl at 2.48–2.81 Å; Cu has 3 or 4 Cl at 2.25–2.68 Å (uncounted ones from 2.75); Ag has 6 Cl at 2.64–2.90 Å.
By those neighbours, the Na polyhedra share corners and edges with one another and form a three-dimensional network; the Li polyhedra share corners and edges with one another and form chains; the Cu polyhedra share corners with one another and form isolated groups; the Ag polyhedra share edges with one another and form isolated groups. All the bonds between cations and anions together form a three-dimensional network.

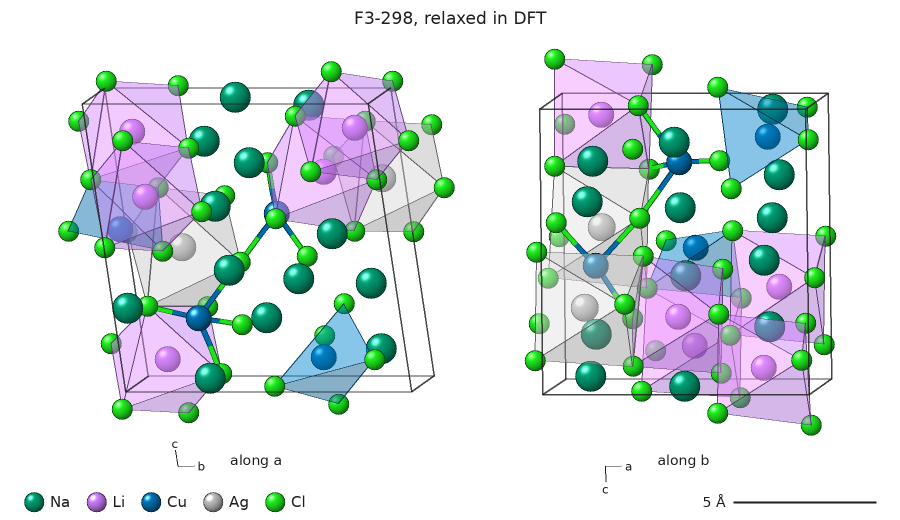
F3-298, relaxed in DFT, seen along a (left) and along b (right), with its conventional cell outlined. Polyhedra are drawn round Li, Cu and Ag where four to nine neighbours enclose it, and the bonds of Na are left out.

Volume 19.95 Å³/atom. Energy +9.1 meV/atom above DFT's lowest, where the learned potential had +6.8 above its own lowest of these.
On the final k-mesh, 3×3×3, the largest force is 0.018 eV/Å.
The gap is 2.34 eV, and the smallest direct one 2.35 eV.
The valence top lies at k = (0.000, 0.000, 0.333) in the calculated cell's axes, and is 87% Cu d and 10% Cl p. Its inverse masses along x, y and z are 0.10, 0.04 and 0.05 per electron mass.
The conduction bottom lies at k = (0.000, 0.000, 0.000) in the calculated cell's axes, and is 35% Cl s, 20% Cu s, 14% Na s, 13% Ag s and 9% Cu d. Its inverse masses along x, y and z are 2.21, 2.19 and 2.18 per electron mass.
The relaxation and the bands in r²SCAN+rVV10 took 31.67 CPU core-hours.
In our DFT code, on that code's own k-mesh, r²SCAN without rVV10 gives a gap of 2.39 eV and the hybrid with 34.8% exact exchange 5.70 eV. That share is 1/ε∞, with ε∞ = 2.88 from r²SCAN's linear response for F1-1, since this one's own ε∞ wasn't calculated. Adding the shift gives 5.65 eV.
The density of states per eV and atom, smeared by 0.1 eV, against the energy in eV from the valence top. An orbital's share counts only what lies in the atoms' spheres. Energies with no states are left out. Columns: total, Cl p, Cu d, Ag d.
-6.2: 0.01 0.00 0.00 0.00
-6.0: 0.18 0.05 0.00 0.00
-5.8: 0.38 0.11 0.01 0.00
-5.6: 0.40 0.12 0.01 0.01
-5.4: 0.52 0.15 0.01 0.02
-5.2: 1.21 0.36 0.01 0.05
-5.0: 1.29 0.39 0.02 0.06
-4.8: 0.99 0.31 0.02 0.06
-4.6: 1.04 0.33 0.03 0.06
-4.4: 1.16 0.39 0.04 0.05
-4.2: 1.25 0.43 0.04 0.05
-4.0: 1.36 0.49 0.04 0.05
-3.8: 1.49 0.55 0.03 0.05
-3.6: 1.55 0.59 0.03 0.06
-3.4: 1.31 0.51 0.02 0.05
-3.2: 0.75 0.29 0.01 0.05
-3.0: 0.54 0.10 0.01 0.27
-2.8: 0.65 0.09 0.00 0.40
-2.6: 0.15 0.02 0.00 0.09
-2.2: 0.03 0.01 0.00 0.02
-2.0: 0.30 0.05 0.01 0.16
-1.8: 0.34 0.06 0.01 0.18
-1.6: 0.16 0.03 0.00 0.08
-1.2: 0.06 0.00 0.05 0.00
-1.0: 0.87 0.02 0.78 0.00
-0.8: 1.60 0.05 1.40 0.01
-0.6: 0.79 0.03 0.67 0.00
-0.4: 0.37 0.02 0.29 0.00
-0.2: 0.29 0.02 0.22 0.00
0.0: 0.18 0.02 0.14 0.00
0.2: 0.02 0.00 0.01 0.00
2.4: 0.01 0.00 0.00 0.00
2.6: 0.03 0.00 0.00 0.00
2.8: 0.05 0.00 0.00 0.00
3.0: 0.08 0.01 0.00 0.00
3.2: 0.06 0.01 0.00 0.00
3.4: 0.13 0.01 0.00 0.00
3.6: 0.19 0.02 0.00 0.00
3.8: 0.16 0.01 0.00 0.00
4.0: 0.19 0.02 0.00 0.00
4.2: 0.21 0.02 0.00 0.00
4.4: 0.15 0.01 0.00 0.00
4.6: 0.16 0.01 0.00 0.00
4.8: 0.31 0.01 0.00 0.00
5.0: 0.36 0.02 0.00 0.00
5.2: 0.41 0.02 0.00 0.00
5.4: 0.47 0.02 0.00 0.00
5.6: 0.48 0.02 0.00 0.00
5.8: 0.58 0.03 0.01 0.00
6.0: 0.58 0.03 0.01 0.00

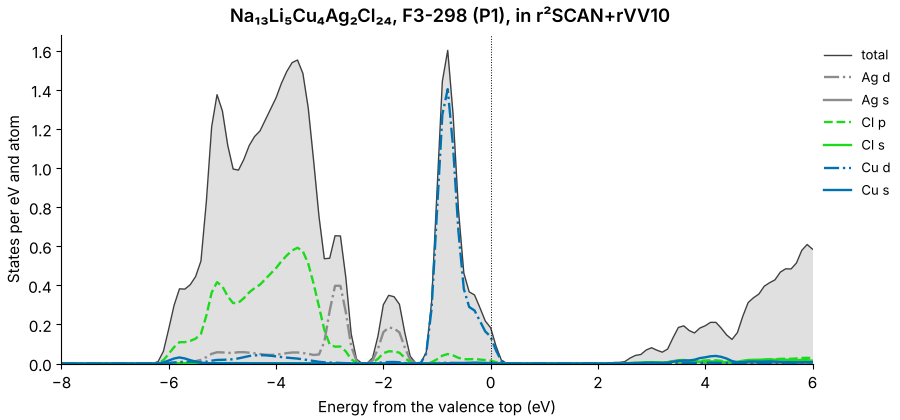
Density of states of F3-298, smeared by 0.1 eV. The gap on the k-mesh is 2.34 eV. The valence top has most weight on Cu d, and the conduction bottom on Cl s. No bands along a path were calculated for this cell of 48 atoms.

F3-3, one ordering of polymorph F3, has 48 atoms in the cell that was calculated.
Its relaxation, from the learned potential's structure, with the volume in Å³/atom, the pressure in GPa, the largest force in eV/Å and the energy in meV/atom above the last step's:
20.401 -0.44 0.191 +1.70
19.995 +0.11 0.190 +1.24
20.055 +0.12 0.055 +0.51
20.127 +0.07 0.076 +0.43
20.106 +0.08 0.078 +0.16
20.089 +0.11 0.135 +0.26
20.054 +0.12 0.165 +0.33
20.052 +0.14 0.138 +0.11
20.083 +0.09 0.114 +0.11
20.094 +0.10 0.044 +0.03
20.097 +0.11 0.051 +0.02
20.099 +0.10 0.017 0.00
Relaxed:
P1; a 9.428, b 10.158, c 10.181, α 81.6, β 89.9, γ 90.0
Na 0.820 0.588 0.415
Na 0.824 0.338 0.160
Na 0.156 0.052 0.714
Na 0.820 0.836 0.660
Na 0.492 0.765 0.241
Na 0.490 0.497 0.000
Na 0.491 0.251 0.749
Na 0.492 0.005 0.496
Na 0.478 0.396 0.378
Na 0.151 0.422 0.580
Na 0.148 0.165 0.327
Na 0.824 0.716 0.038
Na 0.154 0.681 0.826
Li 0.156 0.322 0.936
Li 0.823 0.096 0.909
Li 0.821 0.455 0.779
Li 0.149 0.780 0.431
Li 0.481 0.614 0.646
Cu 0.816 0.204 0.525
Cu 0.825 0.025 0.350
Cu 0.156 0.553 0.163
Cu 0.493 0.841 0.877
Ag 0.489 0.123 0.115
Ag 0.150 0.925 0.082
Cl 0.633 0.924 0.022
Cl 0.667 0.295 0.946
Cl 0.659 0.658 0.821
Cl 0.692 0.076 0.676
Cl 0.648 0.440 0.590
Cl 0.686 0.830 0.420
Cl 0.634 0.181 0.316
Cl 0.654 0.549 0.204
Cl 0.337 0.613 0.446
Cl 0.315 0.957 0.295
Cl 0.285 0.366 0.171
Cl 0.323 0.714 0.037
Cl 0.299 0.122 0.931
Cl 0.321 0.467 0.793
Cl 0.358 0.846 0.694
Cl 0.320 0.215 0.540
Cl 0.988 0.261 0.771
Cl 0.989 0.628 0.622
Cl 0.016 0.973 0.497
Cl 0.957 0.344 0.402
Cl 0.022 0.706 0.246
Cl 0.946 0.095 0.146
Cl 0.987 0.500 0.985
Cl 0.982 0.889 0.872
Na has 6 Cl at 2.67–2.88 Å; Li has 5 or 6 Cl at 2.44–2.78 Å; Cu has 2 or 4 Cl at 2.20–2.56 Å; Ag has 5 or 6 Cl at 2.59–2.85 Å.
By those neighbours, the Na polyhedra share corners and edges with one another and form a three-dimensional network; the Li polyhedra share corners and edges with one another and form chains; the Cu polyhedra share corners with one another and form isolated groups; the Ag polyhedra share edges with one another and form isolated groups. All the bonds between cations and anions together form a three-dimensional network.

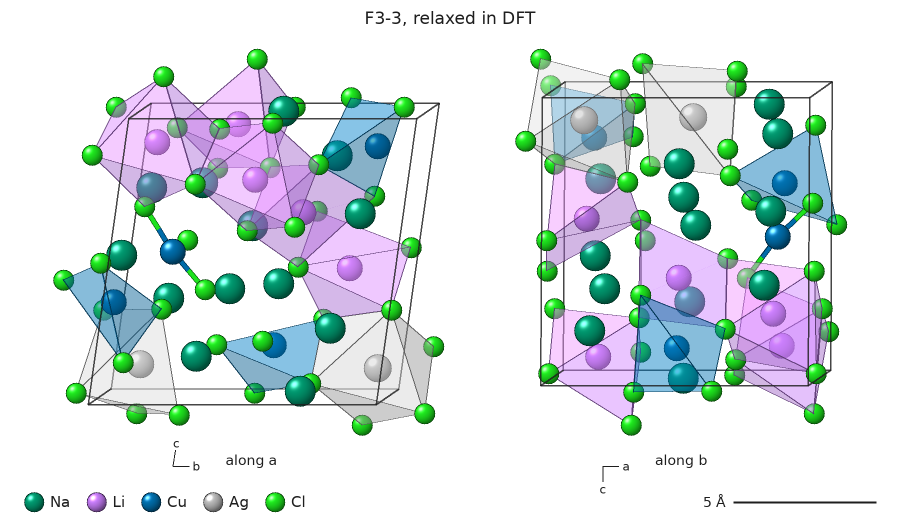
F3-3, relaxed in DFT, seen along a (left) and along b (right), with its conventional cell outlined. Polyhedra are drawn round Li, Cu and Ag where four to nine neighbours enclose it, and the bonds of Na are left out.

Volume 20.10 Å³/atom. Energy +3.5 meV/atom above DFT's lowest, where the learned potential had +1.9 above its own lowest of these.
On the final k-mesh, 3×3×3, the largest force is 0.018 eV/Å.
The gap is 2.34 eV, and the smallest direct one 2.37 eV.
The valence top lies at k = (0.000, 0.333, 0.000) in the calculated cell's axes, and is 86% Cu d and 11% Cl p. Its inverse masses along x, y and z are 0.19, 0.12 and 0.17 per electron mass.
The conduction bottom lies at k = (0.000, 0.000, 0.000) in the calculated cell's axes, and is 30% Cl s, 22% Cu s, 14% Ag s, 12% Cu d and 9% Cl p. Its inverse masses along x, y and z are 2.15, 1.91 and 1.94 per electron mass.
The relaxation and the bands in r²SCAN+rVV10 took 69.07 CPU core-hours.
In our DFT code, on that code's own k-mesh, r²SCAN without rVV10 gives a gap of 2.37 eV and the hybrid with 34.8% exact exchange 5.63 eV. That share is 1/ε∞, with ε∞ = 2.88 from r²SCAN's linear response for F1-1, since this one's own ε∞ wasn't calculated. Adding the shift gives 5.59 eV.
The bands nearest the valence top, in eV from it:
Γ: -0.70 -0.68 -0.65 -0.47 -0.45 -0.33 -0.12 -0.03 2.34 3.63 3.90 4.20 4.33 4.58 4.65 4.88
X: -0.68 -0.67 -0.65 -0.50 -0.45 -0.34 -0.18 0.01 2.75 3.26 3.81 4.12 4.38 4.53 4.87 5.06
Y: -0.69 -0.67 -0.64 -0.53 -0.46 -0.28 -0.15 -0.04 2.97 3.13 3.90 4.00 4.31 4.58 4.59 4.70
Z: -0.70 -0.67 -0.65 -0.50 -0.44 -0.32 -0.18 0.00 2.74 3.35 3.77 4.16 4.33 4.52 4.83 5.05
R: -0.70 -0.67 -0.65 -0.52 -0.44 -0.29 -0.17 -0.04 3.22 3.51 3.65 3.98 4.16 4.53 4.70 4.82
T: -0.68 -0.67 -0.66 -0.51 -0.44 -0.29 -0.16 -0.05 3.16 3.34 3.83 4.06 4.17 4.43 4.68 4.92
U: -0.68 -0.68 -0.65 -0.47 -0.46 -0.32 -0.16 -0.03 2.94 3.34 3.75 4.08 4.25 4.39 4.66 5.00
V: -0.70 -0.67 -0.66 -0.51 -0.45 -0.29 -0.15 -0.04 3.13 3.43 3.67 3.98 4.27 4.46 4.77 4.80
0.2 of the way from Γ to X: -0.69 -0.68 -0.65 -0.48 -0.45 -0.33 -0.13 -0.03 2.37 3.61 3.90 4.16 4.38 4.56 4.66 4.84
0.4 of the way from Γ to X: -0.69 -0.68 -0.65 -0.48 -0.45 -0.33 -0.15 -0.01 2.44 3.55 3.87 4.12 4.43 4.59 4.64 4.86
0.6 of the way from Γ to X: -0.68 -0.67 -0.65 -0.49 -0.45 -0.34 -0.16 0.00 2.56 3.44 3.84 4.11 4.41 4.58 4.71 4.96
0.8 of the way from Γ to X: -0.68 -0.67 -0.65 -0.50 -0.45 -0.34 -0.17 0.01 2.69 3.32 3.82 4.12 4.38 4.54 4.82 5.04
0.2 of the way from Y to Γ: -0.69 -0.67 -0.65 -0.53 -0.46 -0.29 -0.15 -0.04 2.82 3.27 3.90 4.02 4.30 4.58 4.62 4.71
0.4 of the way from Y to Γ: -0.69 -0.67 -0.65 -0.51 -0.45 -0.30 -0.14 -0.04 2.63 3.44 3.90 4.05 4.29 4.60 4.69 4.73
0.6 of the way from Y to Γ: -0.69 -0.68 -0.65 -0.49 -0.45 -0.32 -0.13 -0.04 2.48 3.55 3.90 4.12 4.29 4.60 4.71 4.80
0.8 of the way from Y to Γ: -0.70 -0.68 -0.65 -0.48 -0.45 -0.33 -0.12 -0.03 2.37 3.61 3.90 4.18 4.30 4.59 4.66 4.87
0.2 of the way from Γ to Z: -0.70 -0.68 -0.65 -0.48 -0.45 -0.33 -0.13 -0.03 2.37 3.63 3.87 4.20 4.34 4.59 4.62 4.88
0.4 of the way from Γ to Z: -0.70 -0.68 -0.65 -0.48 -0.44 -0.33 -0.15 -0.02 2.45 3.60 3.81 4.19 4.36 4.56 4.64 4.91
0.6 of the way from Γ to Z: -0.70 -0.67 -0.65 -0.49 -0.44 -0.33 -0.17 -0.01 2.56 3.51 3.77 4.18 4.35 4.54 4.72 4.96
0.8 of the way from Γ to Z: -0.70 -0.67 -0.65 -0.50 -0.44 -0.32 -0.18 -0.01 2.68 3.40 3.77 4.16 4.33 4.52 4.80 5.02
0.2 of the way from R to Γ: -0.70 -0.67 -0.65 -0.52 -0.45 -0.30 -0.17 -0.04 3.15 3.46 3.72 4.00 4.18 4.52 4.73 4.86
0.4 of the way from R to Γ: -0.70 -0.67 -0.65 -0.51 -0.45 -0.31 -0.15 -0.04 2.92 3.46 3.82 4.04 4.20 4.55 4.75 4.88
0.6 of the way from R to Γ: -0.70 -0.68 -0.65 -0.49 -0.45 -0.32 -0.14 -0.03 2.64 3.52 3.90 4.10 4.23 4.56 4.72 4.89
0.8 of the way from R to Γ: -0.70 -0.68 -0.65 -0.48 -0.45 -0.33 -0.13 -0.03 2.42 3.59 3.92 4.16 4.29 4.56 4.68 4.88
0.2 of the way from Γ to T: -0.70 -0.68 -0.65 -0.48 -0.45 -0.33 -0.13 -0.03 2.40 3.60 3.88 4.16 4.33 4.58 4.64 4.86
0.4 of the way from Γ to T: -0.70 -0.67 -0.65 -0.49 -0.45 -0.31 -0.14 -0.04 2.58 3.52 3.84 4.09 4.34 4.53 4.67 4.88
0.6 of the way from Γ to T: -0.69 -0.67 -0.66 -0.50 -0.45 -0.30 -0.15 -0.04 2.83 3.44 3.80 4.06 4.31 4.49 4.68 4.91
0.8 of the way from Γ to T: -0.69 -0.67 -0.66 -0.51 -0.45 -0.29 -0.16 -0.04 3.05 3.38 3.80 4.06 4.22 4.45 4.68 4.90
0.2 of the way from U to Γ: -0.68 -0.68 -0.65 -0.47 -0.46 -0.33 -0.15 -0.03 2.86 3.38 3.77 4.09 4.26 4.43 4.66 5.03
0.4 of the way from U to Γ: -0.68 -0.68 -0.65 -0.47 -0.45 -0.33 -0.14 -0.03 2.69 3.47 3.81 4.12 4.31 4.49 4.66 5.05
0.6 of the way from U to Γ: -0.69 -0.68 -0.65 -0.47 -0.45 -0.33 -0.13 -0.03 2.52 3.56 3.86 4.14 4.38 4.50 4.66 4.94
0.8 of the way from U to Γ: -0.69 -0.68 -0.65 -0.47 -0.45 -0.33 -0.12 -0.03 2.38 3.62 3.89 4.17 4.37 4.54 4.65 4.89
0.2 of the way from Γ to V: -0.70 -0.68 -0.65 -0.49 -0.45 -0.33 -0.14 -0.03 2.40 3.60 3.91 4.17 4.30 4.58 4.69 4.84
0.4 of the way from Γ to V: -0.70 -0.68 -0.65 -0.51 -0.45 -0.32 -0.15 -0.02 2.57 3.53 3.88 4.12 4.25 4.61 4.71 4.83
0.6 of the way from Γ to V: -0.70 -0.67 -0.65 -0.52 -0.45 -0.30 -0.16 -0.02 2.81 3.46 3.81 4.08 4.22 4.58 4.75 4.83
0.8 of the way from Γ to V: -0.70 -0.67 -0.66 -0.52 -0.45 -0.29 -0.16 -0.03 3.04 3.42 3.73 4.01 4.25 4.51 4.75 4.84
The density of states per eV and atom, smeared by 0.1 eV, against the energy in eV from the valence top. An orbital's share counts only what lies in the atoms' spheres. Energies with no states are left out. Columns: total, Cl p, Cu d, Ag d.
-6.2: 0.03 0.01 0.00 0.00
-6.0: 0.22 0.06 0.00 0.00
-5.8: 0.19 0.05 0.00 0.00
-5.6: 0.31 0.09 0.01 0.01
-5.4: 0.49 0.14 0.01 0.02
-5.2: 0.77 0.23 0.01 0.04
-5.0: 1.23 0.37 0.02 0.06
-4.8: 1.20 0.37 0.03 0.06
-4.6: 1.03 0.32 0.03 0.05
-4.4: 1.14 0.37 0.04 0.05
-4.2: 1.11 0.38 0.04 0.04
-4.0: 1.15 0.40 0.03 0.04
-3.8: 1.43 0.52 0.03 0.05
-3.6: 1.65 0.62 0.03 0.05
-3.4: 1.46 0.56 0.02 0.05
-3.2: 1.15 0.45 0.01 0.06
-3.0: 0.77 0.21 0.01 0.23
-2.8: 0.67 0.09 0.01 0.39
-2.6: 0.25 0.03 0.00 0.15
-2.4: 0.02 0.00 0.00 0.01
-2.2: 0.16 0.03 0.01 0.08
-2.0: 0.08 0.01 0.00 0.04
-1.8: 0.43 0.07 0.03 0.21
-1.6: 0.24 0.03 0.08 0.08
-1.4: 0.12 0.00 0.09 0.01
-1.2: 0.15 0.01 0.13 0.00
-1.0: 0.73 0.02 0.64 0.00
-0.8: 1.41 0.04 1.22 0.01
-0.6: 0.78 0.03 0.66 0.01
-0.4: 0.38 0.02 0.30 0.00
-0.2: 0.29 0.02 0.22 0.00
0.0: 0.21 0.02 0.15 0.00
0.2: 0.01 0.00 0.01 0.00
2.4: 0.01 0.00 0.00 0.00
2.6: 0.04 0.00 0.00 0.00
2.8: 0.07 0.01 0.00 0.00
3.0: 0.08 0.01 0.00 0.00
3.2: 0.03 0.00 0.00 0.00
3.4: 0.14 0.01 0.00 0.00
3.6: 0.10 0.01 0.00 0.00
3.8: 0.15 0.01 0.00 0.00
4.0: 0.14 0.01 0.00 0.00
4.2: 0.20 0.02 0.00 0.00
4.4: 0.17 0.01 0.00 0.00
4.6: 0.21 0.01 0.00 0.00
4.8: 0.25 0.01 0.00 0.00
5.0: 0.32 0.02 0.00 0.00
5.2: 0.38 0.02 0.00 0.00
5.4: 0.40 0.02 0.00 0.00
5.6: 0.44 0.02 0.00 0.00
5.8: 0.53 0.03 0.00 0.00
6.0: 0.64 0.03 0.01 0.00
6.2: 0.64 0.03 0.01 0.00
6.4: 0.60 0.03 0.01 0.00
6.6: 0.55 0.03 0.01 0.00
6.8: 0.61 0.04 0.01 0.00
7.0: 0.66 0.04 0.01 0.00
7.2: 0.70 0.04 0.01 0.00
7.4: 0.72 0.05 0.01 0.00
7.6: 0.76 0.05 0.01 0.00
7.8: 0.81 0.06 0.01 0.00
8.0: 0.83 0.06 0.01 0.00
8.2: 0.83 0.06 0.01 0.00
8.4: 0.80 0.06 0.01 0.00
8.6: 0.75 0.06 0.01 0.00
8.8: 0.73 0.06 0.01 0.00
9.0: 0.72 0.05 0.01 0.00
9.2: 0.66 0.05 0.01 0.00
9.4: 0.69 0.04 0.01 0.00
9.6: 0.64 0.03 0.01 0.00
9.8: 0.60 0.03 0.00 0.00
10.0: 0.58 0.03 0.00 0.00
10.2: 0.54 0.02 0.00 0.00
10.4: 0.48 0.02 0.00 0.00
10.6: 0.50 0.02 0.00 0.00
10.8: 0.47 0.02 0.00 0.00
11.0: 0.47 0.02 0.00 0.00
11.2: 0.49 0.02 0.01 0.00
11.4: 0.44 0.02 0.00 0.00
11.6: 0.48 0.02 0.01 0.00

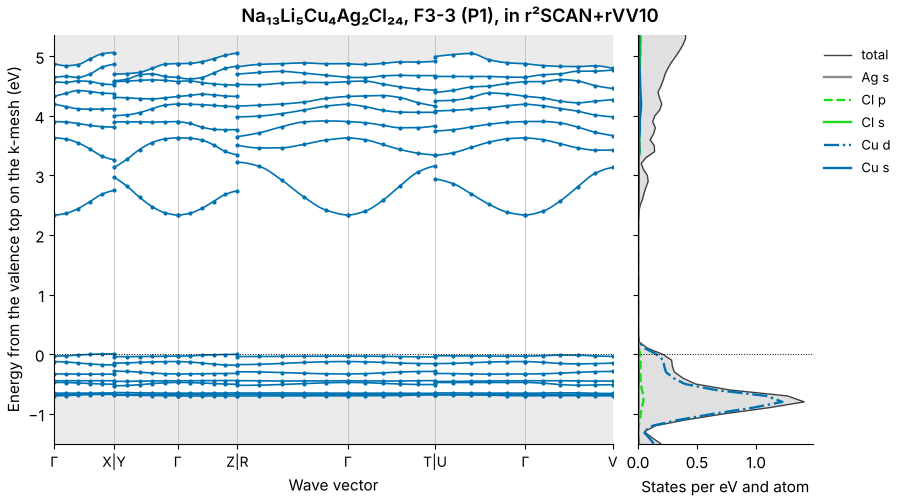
Bands and density of states of F3-3, in its cell of 48 atoms. The gap is 2.34 eV and indirect. The valence top lies at k = (0.00, 0.33, 0.00) in the calculated cell's axes with most weight on Cu d, and the conduction bottom at Γ with most on Cl s. Dots are calculated levels and lines join them in order of energy; only 16 bands round the valence top were kept, and any others lie in the grey areas.

F3-453, an ordering of polymorph F3, has 48 atoms in the cell that was calculated.
Its relaxation, from the learned potential's structure, with the volume in Å³/atom, the pressure in GPa, the largest force in eV/Å and the energy in meV/atom above the last step's:
20.219 -0.44 0.170 +1.02
19.817 +0.08 0.160 +0.59
19.895 +0.09 0.026 0.00
Relaxed:
P1; a 9.399, b 10.086, c 10.161, α 82.6, β 89.3, γ 89.3
Na 0.176 0.410 0.590
Na 0.840 0.711 0.044
Na 0.185 0.911 0.084
Na 0.175 0.789 0.461
Na 0.186 0.649 0.836
Na 0.516 0.124 0.135
Na 0.512 0.004 0.505
Na 0.512 0.752 0.252
Na 0.840 0.573 0.419
Na 0.834 0.458 0.792
Na 0.848 0.323 0.171
Na 0.193 0.048 0.723
Na 0.837 0.846 0.672
Li 0.185 0.172 0.332
Li 0.506 0.485 0.034
Li 0.502 0.366 0.395
Li 0.519 0.635 0.609
Li 0.838 0.204 0.540
Cu 0.852 0.935 0.316
Cu 0.543 0.256 0.768
Cu 0.179 0.311 0.972
Cu 0.489 0.843 0.873
Ag 0.174 0.532 0.220
Ag 0.846 0.085 0.923
Cl 0.393 0.036 0.919
Cl 0.340 0.961 0.297
Cl 0.349 0.817 0.667
Cl 0.352 0.687 0.045
Cl 0.356 0.577 0.434
Cl 0.339 0.400 0.822
Cl 0.356 0.335 0.188
Cl 0.332 0.205 0.529
Cl 0.651 0.422 0.595
Cl 0.666 0.303 0.965
Cl 0.672 0.187 0.352
Cl 0.675 0.072 0.704
Cl 0.722 0.935 0.131
Cl 0.675 0.786 0.469
Cl 0.654 0.683 0.839
Cl 0.672 0.538 0.208
Cl 0.014 0.743 0.254
Cl 0.005 0.624 0.629
Cl 0.006 0.497 0.997
Cl 0.008 0.359 0.383
Cl 0.992 0.243 0.734
Cl 0.058 0.152 0.101
Cl 0.991 0.005 0.472
Cl 0.017 0.871 0.874
Na has 5 or 6 Cl at 2.66–2.90 Å; Li has 5 or 6 Cl at 2.44–2.97 Å; Cu has 3 or 4 Cl at 2.24–2.61 Å; Ag has 6 Cl at 2.65–2.87 Å.
By those neighbours, the Na polyhedra share corners and edges with one another and form a three-dimensional network; the Li polyhedra share corners and edges with one another and form sheets; the Cu polyhedra share corners with one another and form isolated groups; no two Ag share an anion. All the bonds between cations and anions together form a three-dimensional network.

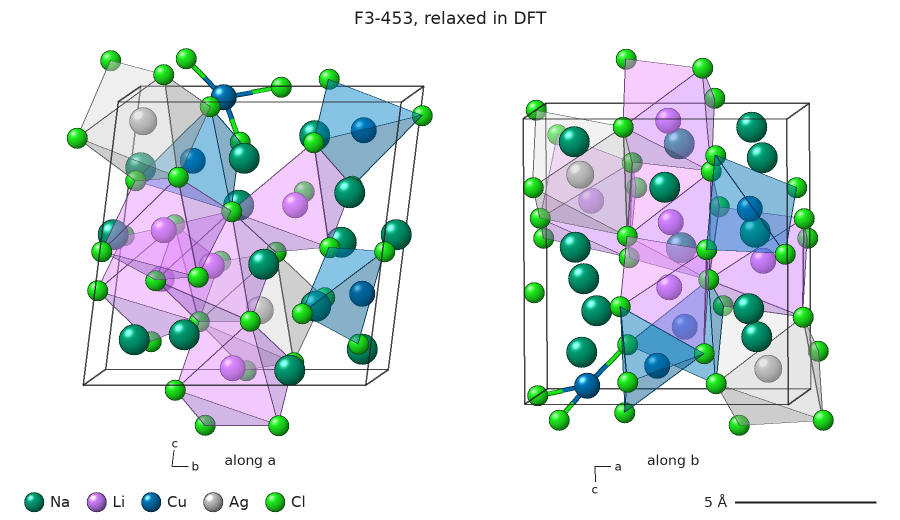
F3-453, relaxed in DFT, seen along a (left) and along b (right), with its conventional cell outlined. Polyhedra are drawn round Li, Cu and Ag where four to nine neighbours enclose it, and the bonds of Na are left out.

Volume 19.89 Å³/atom. Energy +11.0 meV/atom above DFT's lowest, where the learned potential had +8.3 above its own lowest of these.
On the final k-mesh, 3×3×3, the largest force is 0.030 eV/Å.
The gap is 2.28 eV, and direct.
The valence top lies at k = (0.000, 0.000, 0.000) in the calculated cell's axes, and is 90% Cu d and 8% Cl p. Its inverse masses along x, y and z are 0.05, 0.04 and 0.02 per electron mass.
The conduction bottom lies at k = (0.000, 0.000, 0.000) in the calculated cell's axes, and is 34% Cl s, 22% Cu s, 14% Ag s, 12% Na s and 8% Cu d. Its inverse masses along x, y and z are 2.15, 2.21 and 2.05 per electron mass.
The relaxation and the bands in r²SCAN+rVV10 took 32.52 CPU core-hours.
In our DFT code, on that code's own k-mesh, r²SCAN without rVV10 gives a gap of 2.33 eV and the hybrid with 34.8% exact exchange 5.77 eV. That share is 1/ε∞, with ε∞ = 2.88 from r²SCAN's linear response for F1-1, since this one's own ε∞ wasn't calculated. Adding the shift gives 5.71 eV.
The density of states per eV and atom, smeared by 0.1 eV, against the energy in eV from the valence top. An orbital's share counts only what lies in the atoms' spheres. Energies with no states are left out. Columns: total, Cl p, Cu d, Ag d.
-6.2: 0.03 0.01 0.00 0.00
-6.0: 0.32 0.09 0.01 0.01
-5.8: 0.31 0.09 0.01 0.01
-5.6: 0.32 0.09 0.00 0.01
-5.4: 0.65 0.19 0.01 0.03
-5.2: 1.26 0.38 0.02 0.06
-5.0: 1.21 0.37 0.02 0.06
-4.8: 1.01 0.31 0.02 0.06
-4.6: 1.03 0.33 0.03 0.06
-4.4: 1.11 0.37 0.04 0.05
-4.2: 1.18 0.41 0.03 0.04
-4.0: 1.35 0.49 0.03 0.04
-3.8: 1.51 0.56 0.03 0.05
-3.6: 1.57 0.60 0.02 0.06
-3.4: 1.18 0.46 0.01 0.06
-3.2: 0.83 0.30 0.01 0.09
-3.0: 0.83 0.16 0.01 0.40
-2.8: 0.52 0.09 0.00 0.29
-2.6: 0.02 0.00 0.00 0.01
-2.2: 0.17 0.03 0.01 0.09
-2.0: 0.39 0.07 0.02 0.20
-1.8: 0.25 0.04 0.02 0.13
-1.6: 0.01 0.00 0.00 0.01
-1.2: 0.08 0.00 0.07 0.00
-1.0: 1.09 0.03 0.97 0.00
-0.8: 1.20 0.04 1.04 0.01
-0.6: 0.75 0.02 0.65 0.00
-0.4: 0.46 0.03 0.37 0.00
-0.2: 0.37 0.03 0.29 0.00
0.0: 0.19 0.01 0.15 0.00
0.2: 0.02 0.00 0.02 0.00
2.4: 0.01 0.00 0.00 0.00
2.6: 0.04 0.00 0.00 0.00
2.8: 0.07 0.01 0.00 0.00
3.0: 0.08 0.01 0.00 0.00
3.2: 0.11 0.01 0.00 0.00
3.4: 0.10 0.01 0.00 0.00
3.6: 0.13 0.01 0.00 0.00
3.8: 0.16 0.01 0.00 0.00
4.0: 0.22 0.02 0.01 0.00
4.2: 0.19 0.01 0.00 0.00
4.4: 0.13 0.01 0.00 0.00
4.6: 0.18 0.01 0.00 0.00
4.8: 0.33 0.02 0.00 0.00
5.0: 0.37 0.02 0.00 0.00
5.2: 0.42 0.02 0.00 0.00
5.4: 0.42 0.02 0.00 0.00
5.6: 0.52 0.03 0.00 0.00
5.8: 0.59 0.03 0.01 0.00
6.0: 0.60 0.03 0.01 0.00

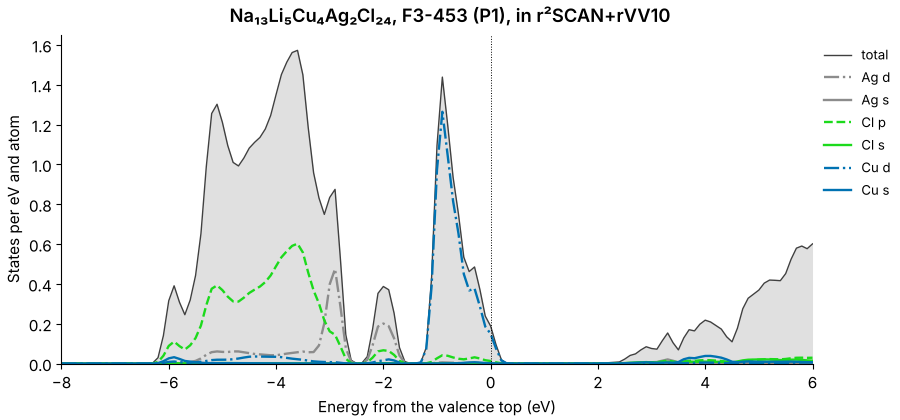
Density of states of F3-453, smeared by 0.1 eV. The gap on the k-mesh is 2.28 eV. The valence top has most weight on Cu d, and the conduction bottom on Cl s. No bands along a path were calculated for this cell of 48 atoms.

F3-636, an ordering of polymorph F3, has 48 atoms in the cell that was calculated.
Relaxed:
P1; a 9.460, b 10.075, c 10.116, α 80.6, β 88.5, γ 89.6
Na 0.822 0.214 0.541
Na 0.815 0.832 0.674
Na 0.496 0.752 0.242
Na 0.499 0.147 0.119
Na 0.508 0.390 0.370
Na 0.150 0.412 0.587
Na 0.154 0.795 0.462
Na 0.159 0.182 0.311
Na 0.145 0.925 0.079
Na 0.487 0.639 0.621
Na 0.150 0.549 0.201
Na 0.480 0.894 0.878
Na 0.141 0.667 0.838
Li 0.832 0.584 0.412
Li 0.828 0.334 0.149
Li 0.826 0.083 0.923
Li 0.803 0.479 0.804
Li 0.820 0.965 0.288
Cu 0.131 0.276 0.935
Cu 0.150 0.057 0.651
Cu 0.449 0.522 0.971
Cu 0.814 0.733 0.075
Ag 0.494 0.263 0.752
Ag 0.498 0.006 0.492
Cl 0.660 0.931 0.084
Cl 0.691 0.291 0.945
Cl 0.629 0.651 0.849
Cl 0.656 0.047 0.713
Cl 0.670 0.434 0.581
Cl 0.665 0.800 0.451
Cl 0.674 0.178 0.322
Cl 0.699 0.556 0.200
Cl 0.323 0.590 0.416
Cl 0.325 0.966 0.287
Cl 0.358 0.371 0.150
Cl 0.316 0.720 0.038
Cl 0.309 0.118 0.928
Cl 0.319 0.468 0.785
Cl 0.295 0.864 0.676
Cl 0.326 0.213 0.532
Cl 0.007 0.202 0.750
Cl 0.972 0.615 0.633
Cl 0.984 0.003 0.492
Cl 0.988 0.383 0.371
Cl 0.981 0.757 0.265
Cl 0.970 0.120 0.127
Cl 0.007 0.456 0.990
Cl 0.951 0.847 0.906
Na has 6 Cl at 2.64–3.01 Å; Li has 5 or 6 Cl at 2.41–2.85 Å; Cu has 4 Cl at 2.27–2.72 Å; Ag has 6 Cl at 2.68–2.88 Å.
By those neighbours, the Na polyhedra share corners and edges with one another and form a three-dimensional network; the Li polyhedra share corners and edges with one another and form sheets; the Cu polyhedra share corners with one another and form isolated groups; the Ag polyhedra share edges with one another and form isolated groups. All the bonds between cations and anions together form a three-dimensional network.
Volume 19.81 Å³/atom. Energy +11.8 meV/atom above DFT's lowest, where the learned potential had +9.4 above its own lowest of these.
On the final k-mesh, 3×3×3, the largest force is 0.030 eV/Å.
The gap is 2.34 eV, and the smallest direct one 2.36 eV.
The valence top lies at k = (0.000, 0.000, 0.333) in the calculated cell's axes, and is 88% Cu d and 10% Cl p. Its inverse masses along x, y and z are 0.14, 0.25 and 0.07 per electron mass.
The conduction bottom lies at k = (0.000, 0.000, 0.000) in the calculated cell's axes, and is 36% Cl s, 17% Cu s, 17% Ag s, 14% Na s and 8% Cl p. Its inverse masses along x, y and z are 2.13, 2.24 and 2.14 per electron mass.
The relaxation and the bands in r²SCAN+rVV10 took 72.02 CPU core-hours.
In our DFT code, on that code's own k-mesh, r²SCAN without rVV10 gives a gap of 2.39 eV and the hybrid with 34.8% exact exchange 5.73 eV. That share is 1/ε∞, with ε∞ = 2.88 from r²SCAN's linear response for F1-1, since this one's own ε∞ wasn't calculated. Adding the shift gives 5.69 eV.

F3-828, an ordering of polymorph F3, has 48 atoms in the cell that was calculated.
Relaxed:
P1; a 9.383, b 10.132, c 10.196, α 99.3, β 91.0, γ 90.1
Na 0.829 0.589 0.590
Na 0.821 0.842 0.339
Na 0.152 0.046 0.296
Na 0.822 0.091 0.099
Na 0.481 0.754 0.747
Na 0.478 0.991 0.494
Na 0.492 0.244 0.254
Na 0.486 0.511 0.007
Na 0.485 0.621 0.375
Na 0.158 0.546 0.811
Na 0.818 0.712 0.971
Na 0.820 0.968 0.717
Na 0.150 0.169 0.674
Li 0.830 0.458 0.202
Li 0.164 0.298 0.045
Li 0.468 0.890 0.116
Li 0.153 0.915 0.928
Li 0.498 0.140 0.901
Cu 0.860 0.250 0.462
Cu 0.196 0.406 0.395
Cu 0.130 0.685 0.194
Cu 0.149 0.766 0.569
Ag 0.818 0.326 0.833
Ag 0.496 0.372 0.631
Cl 0.641 0.927 0.926
Cl 0.631 0.022 0.277
Cl 0.620 0.156 0.695
Cl 0.664 0.300 0.050
Cl 0.685 0.396 0.418
Cl 0.653 0.547 0.797
Cl 0.674 0.649 0.180
Cl 0.652 0.789 0.545
Cl 0.306 0.561 0.572
Cl 0.326 0.727 0.958
Cl 0.316 0.819 0.299
Cl 0.284 0.932 0.680
Cl 0.318 0.084 0.070
Cl 0.317 0.211 0.462
Cl 0.319 0.327 0.854
Cl 0.326 0.447 0.209
Cl 0.007 0.286 0.265
Cl 0.985 0.384 0.648
Cl 0.013 0.520 0.042
Cl 0.011 0.659 0.403
Cl 0.989 0.760 0.770
Cl 0.993 0.882 0.126
Cl 0.948 0.050 0.496
Cl 0.999 0.131 0.896
Na has 6 Cl at 2.64–3.04 Å; Li has 5 or 6 Cl at 2.44–2.86 Å; Cu has 4 Cl at 2.25–2.56 Å; Ag has 5 or 6 Cl at 2.61–2.92 Å.
By those neighbours, the Na polyhedra share corners and edges with one another and form a three-dimensional network; the Li polyhedra share corners and edges with one another and form chains; the Cu polyhedra share corners with one another and form isolated groups; the Ag polyhedra share edges with one another and form isolated groups. All the bonds between cations and anions together form a three-dimensional network.
Volume 19.93 Å³/atom. Energy +13.2 meV/atom above DFT's lowest, where the learned potential had +10.2 above its own lowest of these.
On the final k-mesh, 3×3×3, the largest force is 0.024 eV/Å.
The gap is 2.23 eV, and direct.
The valence top lies at k = (0.000, 0.000, 0.000) in the calculated cell's axes, and is 89% Cu d and 8% Cl p. Its inverse masses along x, y and z are 0.08, 0.05 and 0.05 per electron mass.
The conduction bottom lies at k = (0.000, 0.000, 0.000) in the calculated cell's axes, and is 34% Cl s, 20% Cu s, 17% Ag s, 12% Na s and 9% Cl p. Its inverse masses along x, y and z are 2.15, 2.03 and 2.10 per electron mass.
The relaxation and the bands in r²SCAN+rVV10 took 47.55 CPU core-hours.
In our DFT code, on that code's own k-mesh, r²SCAN without rVV10 gives a gap of 2.28 eV and the hybrid with 34.8% exact exchange 5.70 eV. That share is 1/ε∞, with ε∞ = 2.88 from r²SCAN's linear response for F1-1, since this one's own ε∞ wasn't calculated. Adding the shift gives 5.65 eV.

S2805, an ordered state, has 48 atoms in the cell that was calculated.
Its relaxation, from the learned potential's structure, with the volume in Å³/atom, the pressure in GPa, the largest force in eV/Å and the energy in meV/atom above the last step's:
20.506 -0.47 0.209 +1.66
20.099 +0.07 0.213 +1.38
20.196 +0.05 0.084 +0.32
20.257 +0.05 0.098 +0.07
20.271 +0.11 0.079 +0.12
20.243 +0.09 0.016 0.00
Relaxed:
P1; a 9.424, b 9.431, c 12.164, α 75.5, β 75.5, γ 70.8
Na 0.287 0.545 0.087
Na 0.437 0.723 0.422
Na 0.209 0.462 0.418
Na 0.106 0.884 0.260
Na 0.288 0.046 0.582
Na 0.378 0.619 0.759
Na 0.779 0.048 0.088
Na 0.214 0.951 0.929
Na 0.707 0.949 0.418
Na 0.117 0.385 0.751
Na 0.883 0.122 0.758
Na 0.785 0.544 0.584
Na 0.937 0.716 0.922
Li 0.619 0.865 0.755
Li 0.536 0.789 0.096
Li 0.623 0.383 0.242
Li 0.392 0.144 0.219
Li 0.690 0.451 0.949
Cu 0.144 0.251 0.017
Cu 0.076 0.759 0.614
Cu 0.535 0.198 0.800
Cu 0.642 0.251 0.504
Ag 0.894 0.594 0.242
Ag 0.954 0.211 0.414
Cl 0.191 0.471 0.924
Cl 0.147 0.348 0.252
Cl 0.374 0.633 0.248
Cl 0.290 0.541 0.591
Cl 0.032 0.799 0.085
Cl 0.946 0.696 0.406
Cl 0.159 0.932 0.457
Cl 0.125 0.873 0.761
Cl 0.536 0.796 0.594
Cl 0.476 0.709 0.921
Cl 0.684 0.971 0.917
Cl 0.591 0.895 0.249
Cl 0.363 0.121 0.759
Cl 0.289 0.036 0.101
Cl 0.542 0.305 0.094
Cl 0.463 0.214 0.416
Cl 0.854 0.141 0.258
Cl 0.758 0.040 0.608
Cl 0.034 0.293 0.585
Cl 0.955 0.226 0.932
Cl 0.682 0.473 0.416
Cl 0.638 0.383 0.776
Cl 0.881 0.658 0.731
Cl 0.762 0.557 0.090
Na has 6 Cl at 2.67–2.92 Å; Li has 4 to 6 Cl at 2.40–2.80 Å; Cu has 3 or 4 Cl at 2.18–2.51 Å; Ag has 5 or 6 Cl at 2.61–3.07 Å.
By those neighbours, the Na polyhedra share corners and edges with one another and form a three-dimensional network; the Li polyhedra share corners and edges with one another and form chains; no two Cu share an anion; the Ag polyhedra share edges with one another and form isolated groups. All the bonds between cations and anions together form a three-dimensional network.

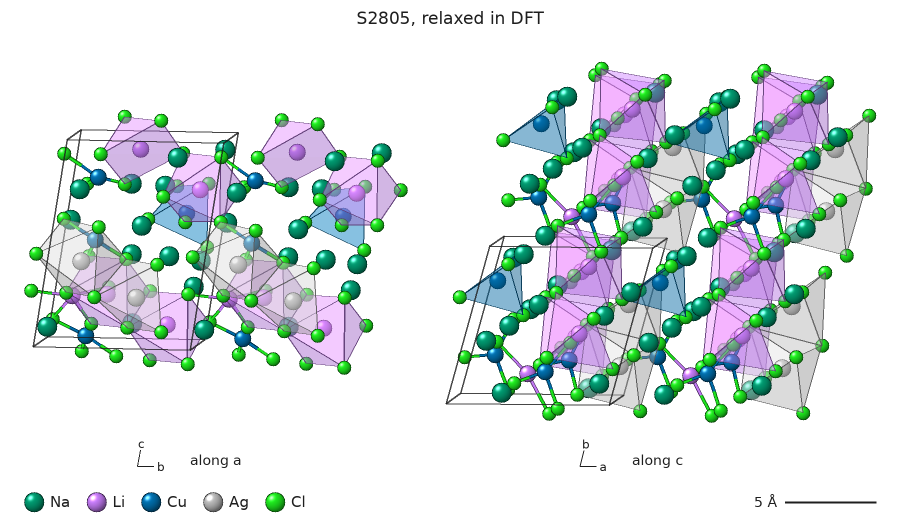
S2805, relaxed in DFT, seen along a (left) and along c (right), with its conventional cell outlined. Polyhedra are drawn round Li, Cu and Ag where four to nine neighbours enclose it, and the bonds of Na are left out.

Volume 20.24 Å³/atom. Energy +10.9 meV/atom above DFT's lowest, where the learned potential had +9.8 above its own lowest of these.
On the final k-mesh, 3×3×2, the largest force is 0.017 eV/Å.
The gap is 2.33 eV, and the smallest direct one 2.34 eV.
The valence top lies at k = (0.000, 0.333, 0.500) in the calculated cell's axes, and is 89% Cu d and 8% Cl p. Its inverse masses along x, y and z are 0.05, 0.04 and 0.03 per electron mass.
The conduction bottom lies at k = (0.000, 0.000, 0.000) in the calculated cell's axes, and is 31% Cl s, 18% Cu s, 17% Ag s, 11% Cl p and 10% Cu d. Its inverse masses along x, y and z are 2.07, 1.94 and 1.83 per electron mass.
The relaxation and the bands in r²SCAN+rVV10 took 53.12 CPU core-hours.
In our DFT code, on that code's own k-mesh, r²SCAN without rVV10 gives a gap of 2.37 eV and the hybrid with 34.8% exact exchange 5.77 eV. That share is 1/ε∞, with ε∞ = 2.88 from r²SCAN's linear response for F1-1, since this one's own ε∞ wasn't calculated. Adding the shift gives 5.73 eV.
The density of states per eV and atom, smeared by 0.1 eV, against the energy in eV from the valence top. An orbital's share counts only what lies in the atoms' spheres. Energies with no states are left out. Columns: total, Cl p, Cu d, Ag d.
-6.2: 0.06 0.02 0.00 0.00
-6.0: 0.25 0.07 0.01 0.00
-5.8: 0.25 0.07 0.01 0.00
-5.6: 0.22 0.06 0.00 0.00
-5.4: 0.46 0.13 0.01 0.02
-5.2: 0.94 0.28 0.02 0.05
-5.0: 1.25 0.38 0.03 0.06
-4.8: 1.11 0.34 0.03 0.05
-4.6: 0.97 0.30 0.03 0.05
-4.4: 1.11 0.36 0.04 0.06
-4.2: 1.17 0.39 0.05 0.06
-4.0: 1.30 0.45 0.05 0.06
-3.8: 1.47 0.52 0.04 0.07
-3.6: 1.59 0.59 0.03 0.07
-3.4: 1.49 0.56 0.02 0.07
-3.2: 1.16 0.43 0.01 0.10
-3.0: 0.53 0.16 0.01 0.14
-2.8: 0.53 0.09 0.00 0.29
-2.6: 0.35 0.06 0.00 0.18
-2.4: 0.05 0.01 0.00 0.03
-2.2: 0.25 0.04 0.01 0.13
-2.0: 0.20 0.03 0.01 0.10
-1.8: 0.22 0.04 0.03 0.10
-1.6: 0.20 0.03 0.06 0.07
-1.4: 0.44 0.02 0.34 0.02
-1.2: 0.59 0.02 0.50 0.01
-1.0: 0.99 0.04 0.84 0.00
-0.8: 0.50 0.03 0.40 0.01
-0.6: 0.85 0.04 0.70 0.00
-0.4: 0.44 0.02 0.36 0.00
-0.2: 0.13 0.01 0.10 0.00
0.0: 0.17 0.01 0.13 0.00
0.2: 0.02 0.00 0.02 0.00
2.4: 0.01 0.00 0.00 0.00
2.6: 0.04 0.00 0.00 0.00
2.8: 0.09 0.01 0.00 0.00
3.0: 0.06 0.01 0.00 0.00
3.2: 0.02 0.00 0.00 0.00
3.4: 0.13 0.01 0.00 0.00
3.6: 0.19 0.02 0.01 0.00
3.8: 0.13 0.01 0.00 0.00
4.0: 0.20 0.02 0.01 0.00
4.2: 0.21 0.02 0.00 0.00
4.4: 0.14 0.01 0.00 0.00
4.6: 0.16 0.01 0.00 0.00
4.8: 0.24 0.01 0.00 0.00
5.0: 0.38 0.02 0.00 0.00
5.2: 0.39 0.02 0.00 0.00
5.4: 0.41 0.02 0.00 0.00
5.6: 0.43 0.02 0.00 0.00
5.8: 0.56 0.03 0.01 0.00
6.0: 0.58 0.03 0.01 0.00

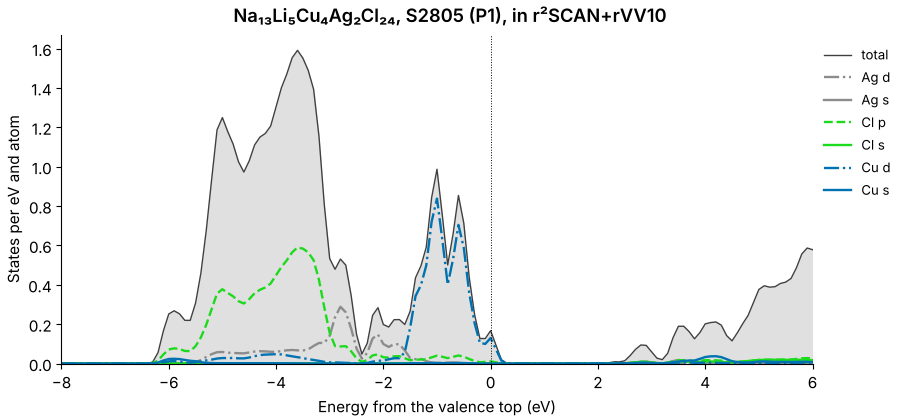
Density of states of S2805, smeared by 0.1 eV. The gap on the k-mesh is 2.33 eV. The valence top has most weight on Cu d, and the conduction bottom on Cl s. No bands along a path were calculated for this cell of 48 atoms.

S4220, an ordered state, has 48 atoms in the cell that was calculated.
Its relaxation, from the learned potential's structure, with the volume in Å³/atom, the pressure in GPa, the largest force in eV/Å and the energy in meV/atom above the last step's:
20.472 -0.42 0.183 +1.45
20.066 +0.13 0.184 +1.07
20.147 +0.12 0.083 +0.15
20.192 +0.07 0.091 +0.26
20.188 +0.05 0.048 +0.04
20.151 +0.10 0.048 +0.03
20.167 +0.12 0.008 0.00
Relaxed:
P1; a 10.173, b 10.236, c 11.465, α 108.3, β 104.0, γ 111.1
Na 0.851 0.858 0.990
Na 0.541 0.924 0.109
Na 0.119 0.768 0.857
Na 0.463 0.102 0.868
Na 0.498 0.503 0.990
Na 0.881 0.257 0.108
Na 0.209 0.587 0.103
Na 0.089 0.344 0.735
Na 0.254 0.020 0.244
Na 0.620 0.763 0.368
Na 0.976 0.099 0.376
Na 0.921 0.682 0.237
Na 0.666 0.173 0.497
Li 0.759 0.016 0.741
Li 0.414 0.697 0.736
Li 0.294 0.417 0.360
Li 0.337 0.859 0.485
Li 0.056 0.951 0.622
Cu 0.432 0.263 0.643
Cu 0.837 0.460 0.448
Cu 0.128 0.565 0.504
Cu 0.809 0.452 0.901
Ag 0.707 0.612 0.623
Ag 0.561 0.336 0.241
Cl 0.503 0.715 0.554
Cl 0.732 0.807 0.176
Cl 0.640 0.530 0.813
Cl 0.644 0.957 0.910
Cl 0.553 0.103 0.664
Cl 0.937 0.900 0.789
Cl 0.285 0.220 0.769
Cl 0.474 0.307 0.456
Cl 0.359 0.049 0.052
Cl 0.396 0.473 0.190
Cl 0.321 0.637 0.911
Cl 0.692 0.388 0.062
Cl 0.029 0.723 0.050
Cl 0.230 0.809 0.670
Cl 0.109 0.555 0.302
Cl 0.152 0.960 0.433
Cl 0.076 0.153 0.191
Cl 0.432 0.884 0.304
Cl 0.775 0.218 0.305
Cl 0.942 0.316 0.905
Cl 0.859 0.049 0.558
Cl 0.904 0.471 0.659
Cl 0.831 0.667 0.437
Cl 0.206 0.405 0.554
Na has 6 Cl at 2.62–2.90 Å; Li has 5 or 6 Cl at 2.43–2.87 Å; Cu has 3 or 4 Cl at 2.19–2.56 Å; Ag has 6 Cl at 2.62–3.10 Å.
By those neighbours, the Na polyhedra share corners and edges with one another and form a three-dimensional network; the Li polyhedra share corners and edges with one another and form chains; the Cu polyhedra share corners with one another and form isolated groups; the Ag polyhedra share edges with one another and form isolated groups. All the bonds between cations and anions together form a three-dimensional network.

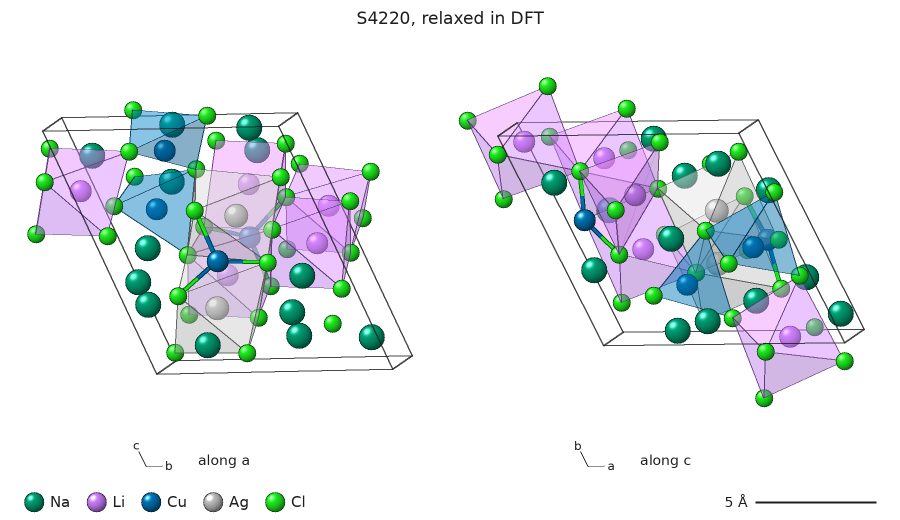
S4220, relaxed in DFT, seen along a (left) and along c (right), with its conventional cell outlined. Polyhedra are drawn round Li, Cu and Ag where four to nine neighbours enclose it, and the bonds of Na are left out.

Volume 20.17 Å³/atom. Energy +10.5 meV/atom above DFT's lowest, where the learned potential had +13.8 above its own lowest of these.
On the final k-mesh, 3×3×3, the largest force is 0.011 eV/Å.
The gap is 2.05 eV, and the smallest direct one 2.08 eV.
The valence top lies at k = (0.333, -0.333, 0.333) in the calculated cell's axes, and is 89% Cu d and 8% Cl p. Its inverse masses along x, y and z are 0.12, 0.04 and 0.07 per electron mass.
The conduction bottom lies at k = (0.000, 0.000, 0.000) in the calculated cell's axes, and is 24% Cl s, 18% Cu s, 17% Ag s, 16% Cl p and 14% Cu d. Its inverse masses along x, y and z are 1.46, 1.67 and 1.55 per electron mass.
The relaxation and the bands in r²SCAN+rVV10 took 84.48 CPU core-hours.
In our DFT code, on that code's own k-mesh, r²SCAN without rVV10 gives a gap of 2.09 eV and the hybrid with 34.8% exact exchange 5.50 eV. That share is 1/ε∞, with ε∞ = 2.88 from r²SCAN's linear response for F1-1, since this one's own ε∞ wasn't calculated. Adding the shift gives 5.46 eV.
The density of states per eV and atom, smeared by 0.1 eV, against the energy in eV from the valence top. An orbital's share counts only what lies in the atoms' spheres. Energies with no states are left out. Columns: total, Cl p, Cu d, Ag d.
-6.6: 0.01 0.00 0.00 0.00
-6.4: 0.15 0.04 0.00 0.00
-6.2: 0.07 0.02 0.00 0.00
-6.0: 0.18 0.05 0.00 0.00
-5.8: 0.29 0.08 0.01 0.01
-5.6: 0.40 0.11 0.01 0.02
-5.4: 0.72 0.21 0.02 0.03
-5.2: 1.04 0.31 0.03 0.04
-5.0: 1.05 0.32 0.03 0.05
-4.8: 1.02 0.31 0.04 0.06
-4.6: 1.01 0.32 0.04 0.06
-4.4: 1.09 0.35 0.04 0.07
-4.2: 1.17 0.38 0.04 0.08
-4.0: 1.26 0.43 0.04 0.07
-3.8: 1.35 0.48 0.03 0.07
-3.6: 1.60 0.58 0.03 0.09
-3.4: 1.42 0.53 0.02 0.09
-3.2: 1.07 0.37 0.02 0.14
-3.0: 0.85 0.23 0.02 0.25
-2.8: 0.47 0.11 0.01 0.17
-2.6: 0.16 0.02 0.07 0.04
-2.4: 0.28 0.03 0.09 0.10
-2.2: 0.34 0.04 0.09 0.13
-2.0: 0.26 0.03 0.12 0.06
-1.8: 0.39 0.06 0.14 0.11
-1.6: 0.18 0.02 0.11 0.03
-1.4: 0.45 0.02 0.37 0.01
-1.2: 0.40 0.03 0.31 0.01
-1.0: 0.34 0.02 0.27 0.00
-0.8: 0.71 0.03 0.61 0.00
-0.6: 0.67 0.02 0.59 0.00
-0.4: 0.27 0.01 0.23 0.00
-0.2: 0.32 0.02 0.25 0.00
0.0: 0.23 0.02 0.18 0.00
0.2: 0.02 0.00 0.01 0.00
2.0: 0.01 0.00 0.00 0.00
2.2: 0.05 0.01 0.00 0.00
2.4: 0.13 0.01 0.01 0.00
2.6: 0.06 0.01 0.00 0.00
2.8: 0.15 0.02 0.01 0.00
3.0: 0.02 0.00 0.00 0.00
3.2: 0.07 0.01 0.00 0.00
3.4: 0.12 0.01 0.00 0.00
3.6: 0.02 0.00 0.00 0.00
3.8: 0.08 0.01 0.00 0.00
4.0: 0.13 0.01 0.00 0.00
4.2: 0.15 0.01 0.00 0.00
4.4: 0.21 0.01 0.00 0.00
4.6: 0.24 0.01 0.00 0.00
4.8: 0.24 0.01 0.00 0.00
5.0: 0.32 0.02 0.00 0.00
5.2: 0.35 0.02 0.00 0.00
5.4: 0.42 0.02 0.00 0.00
5.6: 0.49 0.02 0.00 0.00
5.8: 0.55 0.02 0.01 0.00
6.0: 0.63 0.03 0.01 0.00

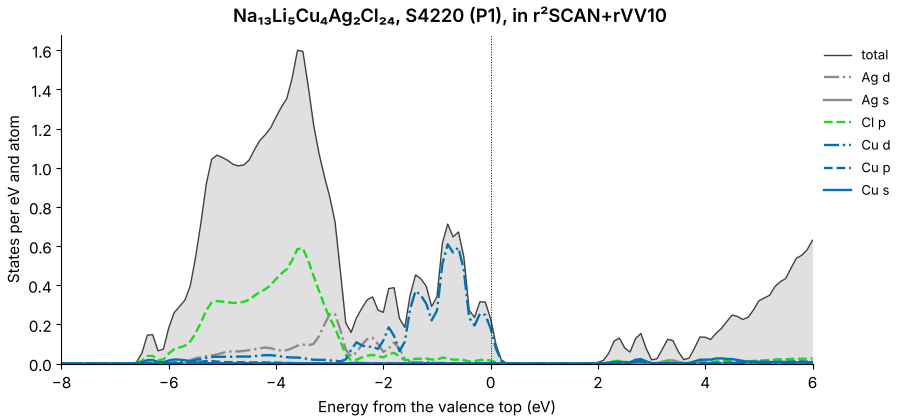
Density of states of S4220, smeared by 0.1 eV. The gap on the k-mesh is 2.05 eV. The valence top has most weight on Cu d, and the conduction bottom on Cl s. No bands along a path were calculated for this cell of 48 atoms.
